# Growing a film: the amorphous limit and substrates: Mg5Sn4O2F14, polymorph F1

The nominal charges in Mg5Sn4O2F14 are Mg +2, Sn +2, O -2 and F -1.

Five copies of S1, of 100 atoms each, were melted in the learned potential at 2000 K, which is superheated and no melting point, and held there for 8 ps. Each liquid was relaxed as it stood, and also cooled from 1500 to 400 K at 34.4 K/ps and then relaxed.

To melt it, the crystal was expanded and heated in steps. The slowest element's mean square displacement in each step, as the median of the five, and then in each held liquid over its second half:
```
1200 K  0.62 Å²
1600 K  2.77 Å²
2000 K  5.75 Å²
in the liquids: 8.6 8.9 8.8 13.0 14.6 Å²
```

Energies in meV/atom at 0 K. Strongest Bragg peak (S1 has 0.57; above 0.5 not counted as a glass). Share of the nominal anions bonded to another one.
```
melt  quench   E - E(S1)  V/V(S1)  Bragg peak  paired anions
   1  at once      +90.0     1.09        0.21           0.00
   2  at once     +107.9     1.13        0.15           0.00
   3  at once      +92.3     1.12        0.35           0.00
   4  at once      +89.3     1.11        0.18           0.00
   5  at once      +85.9     1.10        0.14           0.00
   1  cooled       +74.4     1.16        0.18           0.00
   2  cooled       +83.2     1.19        0.18           0.00
   3  cooled       +63.7     1.12        0.19           0.00
   4  cooled       +76.4     1.12        0.26           0.00
   5  cooled       +83.7     1.19        0.18           0.00
at once: 5 glasses, lowest +85.9, mean +93.1, standard deviation 8.6
cooled: 5 glasses, lowest +63.7, mean +76.3, standard deviation 8.1
```

The samples are small and were cooled in picoseconds, so a real amorphous film would lie lower, and the limit is an upper bound. The standard deviation is between melts, and leaves out the error of the potential. Only lattices were compared, with nothing calculated of the interface or of reactions at it. Matches in large cells often arise by chance.

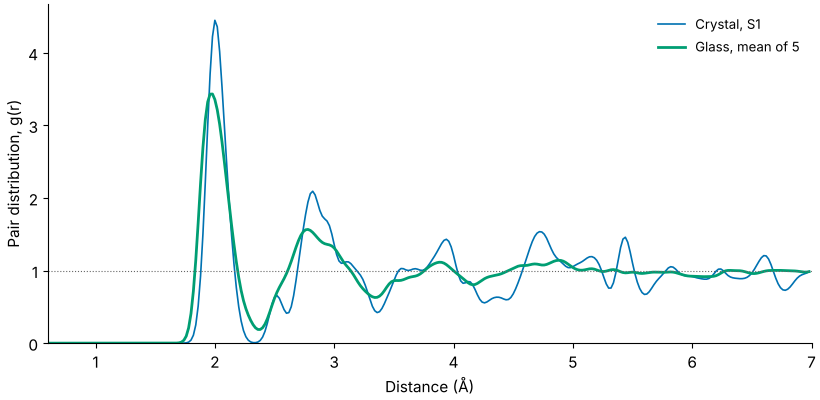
The pair distribution of all atoms in S1 and in the cooled glasses, broadened by 0.05 Å.

Each close polymorph's matches follow. Planes are indexed in the conventional cell on the first line, and a positive strain stretches the film.

```
F1: P1, a b c 5.415 9.769 12.990, angles 89.8 84.9 89.8, from DFT, at this ordering's positions with shared sites taken as one
substrate  face        film plane  cells, film:substrate  area (Å²)  film's strains (%)
SrTiO3     (1 1 1)     (0 0 1)                       1:2       52.6  +1.78 -2.29
Pt         (1 1 1)     (0 0 1)                       1:8       53.5  +2.61 -1.50
GaP        (1 1 0)     (0 0 1)                       2:5      104.6  +0.46 -1.59
Si         (1 1 0)     (0 0 1)                       2:5      104.4  +0.38 -1.67
CaF2       (1 1 0)     (0 0 1)                       2:5      103.6  -0.03 -2.07
SiC        (0 0 0 1)   (0 0 1)                      2:13      106.4  +2.35 -1.75
substrates that match: 8 of 29, the first 6 shown
```

```
S29: P2_1, a b c 5.529 9.968 12.543, angles 90.0 100.5 90.0, from DFT
substrate  face        film plane  cells, film:substrate  area (Å²)  film's strains (%)
KTaO3      (1 1 1)     (0 0 1)                       1:2       54.9  +1.85 -2.15
ZnO        (0 0 0 1)   (0 0 1)                       1:6       54.2  +1.21 -2.76
SrTiO3     (1 1 0)     (0 0 1)                       2:5      107.4  -0.32 -2.26
AlN        (0 0 0 1)   (0 0 1)                      2:13      108.3  +1.13 -2.85
LiF        (0 0 1)     (0 0 1)                      2:14      110.7  +1.73 -1.26
GaAs       (1 1 0)     (0 0 1)                       2:5      112.8  +2.18 +0.19
substrates that match: 7 of 29, the first 6 shown
```

```
F2: Pc, a b c 12.738 9.813 5.391, angles 90.0 91.8 90.0, from DFT, at this ordering's positions with shared sites taken as one
substrate  face        film plane  cells, film:substrate  area (Å²)  film's strains (%)
SrTiO3     (1 1 1)     (1 0 0)                       1:2       52.6  +2.23 -2.73
LaAlO3     (0 1 -1 2)  (1 1 0)                       1:3       85.8  +0.74 -1.76
CaF2       (0 0 1)     (1 1 0)                       1:6       87.9  +2.00 -0.56
Si         (0 0 1)     (1 1 0)                       1:6       88.6  +2.41 -0.16
GaP        (0 0 1)     (1 1 0)                       1:6       88.8  +2.50 -0.08
SiC        (0 0 0 1)   (1 0 0)                      2:13      106.4  +2.80 -2.19
substrates that match: 7 of 29, the first 6 shown
```

```
S58: P1, a b c 4.996 5.424 12.574, angles 88.8 89.2 89.1, from DFT, at this ordering's positions with shared sites taken as one
substrate  face        film plane  cells, film:substrate  area (Å²)  film's strains (%)
AlN        (0 0 0 1)   (1 0 0)                       1:8       66.6  -0.06 -2.21
substrates that match: 1 of 29
```

Those substrates' conventional cells, in Å, as relaxed in r²SCAN+rVV10:
```
SrTiO3   Pm-3m     3.897 3.897 3.897
Pt       Fm-3m     3.929 3.929 3.929
GaP      F-43m     5.439 5.439 5.439
Si       Fd-3m     5.434 5.434 5.434
CaF2     Fm-3m     5.413 5.413 5.413
SiC      P6_3mc    3.074 3.074 10.063
KTaO3    Pm-3m     3.982 3.982 3.982
ZnO      P6_3mc    3.231 3.231 5.201
AlN      P6_3mc    3.101 3.101 4.969
LiF      Fm-3m     3.977 3.977 3.977
GaAs     F-43m     5.649 5.649 5.649
LaAlO3   R-3c      5.351 5.351 13.075
```
